# Field gradients at the nuclei: MgTiH2N, polymorph S1

The nominal charges in MgTiH2N are Mg +2, Ti +3, H -1 and N -3.

A nucleus with a spin above 1/2 isn't spherical, so its energy depends on its direction in the gradient of the electric field at its site. That gradient is a traceless tensor, zero at a cubic site, and comes mostly from the atom's own p and d electrons close to the nucleus. It is therefore a sensitive mark of how a site is bonded. Its principal values are ordered so that |Vxx| ≤ |Vyy| ≤ |Vzz|, and it is described by Vzz and the asymmetry η = |Vxx − Vyy|/|Vzz|. The sign of Vzz means little where η is near 1.

VASP finds the tensor from the all-electron density that the PAW method rebuilds inside each atom. The structures are held as they were relaxed in r²SCAN+rVV10, and the dispersion term, which hardly touches the density, is left out here. Each run is made in r²SCAN and again in LAK, a meta-GGA of another design, and the difference is the error bar. Each functional has its own zero of total energy, so the two energies can't be compared. The bar shows how far a value hangs on the functional, and leaves out the error of the structure, vibrations and spin–orbit coupling. Like atoms' values are averaged. A gradient under 0.005×10²¹ V/m² is within the numerical noise, and gets no η or coupling.

The coupling C_Q = eQVzz/h sets the levels of H = h C_Q [3Iz² − I(I + 1) + η(Ix² − Iy²)]/(4I(2I − 1)), whose transitions in no magnetic field are the lines of quadrupole resonance. Nuclear constants, which are inputs: ²H, spin 1, Q = 2.858 mb; ¹⁴N, spin 1, Q = 20.44 mb; ²⁵Mg, spin 5/2, Q = 199 mb; ⁴⁹Ti, spin 7/2, Q = 247 mb.

Ordering of polymorph S1: S1, Cc, 60 atoms, standing for orderings with 100% of the polymorph's weight at 300 K. Taken as metals: MgTiH2N, TiN.

For reference, MgH2 and TiN are relaxed in the same way and put through the same calculation. They made up the lowest mixture of competing phases at 0 K in the learned potential of the structure search. DFT may favour another mixture, so a sample that split could hold other phases, with other spectra.

## MgTiH2N, polymorph S1

Within 0.02 Å its space group is Cc, and its cell of 60 atoms has these vectors in Å, which fix x, y and z: a₁ = (4.5297, -2.6155, -0.0002); a₂ = (4.5297, 2.6155, -0.0002); a₃ = (-3.0184, 0.0000, 22.4602). Each atom's number in VASP's tables for this cell (a supercell has its own), its site and its fractional coordinates are:

```
  1 H1    0.54716 0.70390 0.65139
  2 H2    0.94511 0.77820 0.85999
  3 H3    0.91526 0.36914 0.70129
  4 H4    0.60327 0.72991 0.77453
  5 H1    0.70390 0.54716 0.15139
  6 H5    0.44507 0.61169 0.35997
  7 H3    0.36914 0.91526 0.20129
  8 H4    0.72991 0.60328 0.27453
  9 H6    0.20880 0.38044 0.65132
 10 H5    0.61169 0.44507 0.85997
 11 H7    0.53564 0.05895 0.70130
 12 H8    0.24989 0.43666 0.77454
 13 H6    0.38044 0.20880 0.15132
 14 H9    0.10993 0.27670 0.35479
 15 H7    0.05895 0.53564 0.20130
 16 H8    0.43666 0.24989 0.27454
 17 H10   0.87061 0.04213 0.65137
 18 H9    0.27670 0.10993 0.85479
 19 H11   0.22546 0.74854 0.70128
 20 H12   0.89656 0.08329 0.77455
 21 H10   0.04213 0.87061 0.15137
 22 H2    0.77820 0.94511 0.35999
 23 H11   0.74854 0.22546 0.20128
 24 H12   0.08329 0.89656 0.27455
 25 N1    0.64333 0.14484 0.95983
 26 N2    0.84625 0.68014 0.56442
 27 N3    0.81339 0.31165 0.45982
 28 N4    0.34655 0.51342 0.06443
 29 N3    0.31165 0.81339 0.95982
 30 N4    0.51342 0.34655 0.56443
 31 N5    0.47649 0.98012 0.45982
 32 N6    0.01302 0.17985 0.06456
 33 N5    0.98012 0.47649 0.95982
 34 N6    0.17985 0.01302 0.56456
 35 N1    0.14484 0.64333 0.45983
 36 N2    0.68014 0.84625 0.06442
 37 Mg1   0.90299 0.73640 0.73383
 38 Mg2   0.63022 0.78862 0.90316
 39 Mg3   0.40307 0.56967 0.23383
 40 Mg2   0.78862 0.63022 0.40316
 41 Mg3   0.56967 0.40307 0.73383
 42 Mg4   0.29285 0.46342 0.90316
 43 Mg5   0.07771 0.24436 0.25784
 44 Mg4   0.46342 0.29285 0.40316
 45 Mg5   0.24436 0.07771 0.75784
 46 Mg6   0.95530 0.12599 0.90298
 47 Mg1   0.73640 0.90299 0.23383
 48 Mg6   0.12599 0.95530 0.40298
 49 Ti1   0.66355 0.49477 0.01241
 50 Ti2   0.86573 0.36343 0.61839
 51 Ti1   0.49477 0.66355 0.51241
 52 Ti2   0.36343 0.86573 0.11839
 53 Ti3   0.32785 0.16235 0.01179
 54 Ti4   0.52994 0.03136 0.61839
 55 Ti3   0.16235 0.32785 0.51179
 56 Ti4   0.03136 0.52994 0.11839
 57 Ti5   0.99587 0.83022 0.01240
 58 Ti6   0.19784 0.69877 0.61838
 59 Ti5   0.83022 0.99587 0.51240
 60 Ti6   0.69877 0.19784 0.11838
```

| Site | Atoms in the cell | Neighbours (within 1.2 times either atom's nearest, as they are or scaled by covalent radii, with no atom but hydrogen between; a cation among anions lists only those) |
| --- | --- | --- |
| H1 | 2 | 3 Ti at 1.88–1.90 Å; 3 H at 2.04–2.15 Å |
| H2 | 2 | 3 Mg at 1.98 Å |
| H3 | 2 | 1 Ti at 1.87 Å; 3 Mg at 1.95–2.06 Å; 3 H at 2.04–2.15 Å |
| H4 | 2 | 3 Mg at 1.89–1.92 Å |
| H5 | 2 | 3 Mg at 1.98 Å |
| H6 | 2 | 3 Ti at 1.87–1.90 Å; 3 H at 2.04–2.15 Å |
| H7 | 2 | 1 Ti at 1.87 Å; 3 Mg at 1.95–2.06 Å; 3 H at 2.04–2.15 Å |
| H8 | 2 | 3 Mg at 1.89–1.92 Å |
| H9 | 2 | 4 Mg at 2.07–2.18 Å |
| H10 | 2 | 3 Ti at 1.88–1.90 Å; 3 H at 2.04–2.15 Å |
| H11 | 2 | 1 Ti at 1.87 Å; 3 Mg at 1.95–2.06 Å; 3 H at 2.04–2.15 Å |
| H12 | 2 | 3 Mg at 1.89–1.92 Å |
| N1 | 2 | 3 Ti at 2.10–2.11 Å; 3 Mg at 2.15–2.16 Å |
| N2 | 2 | 6 Ti at 2.10–2.13 Å |
| N3 | 2 | 3 Ti at 2.09–2.11 Å; 3 Mg at 2.15–2.17 Å |
| N4 | 2 | 6 Ti at 2.10–2.13 Å |
| N5 | 2 | 3 Ti at 2.09–2.11 Å; 3 Mg at 2.15–2.17 Å |
| N6 | 2 | 6 Ti at 2.10–2.12 Å |
| Mg1 | 2 | 6 H at 1.92–1.95 Å |
| Mg2 | 2 | 3 H at 1.99–2.07 Å; 3 N at 2.15–2.16 Å |
| Mg3 | 2 | 6 H at 1.92–1.95 Å |
| Mg4 | 2 | 3 H at 1.99–2.07 Å; 3 N at 2.15–2.16 Å |
| Mg5 | 2 | 7 H at 1.89–2.18 Å |
| Mg6 | 2 | 3 H at 1.98–2.07 Å; 3 N at 2.15–2.17 Å |
| Ti1 | 2 | 6 N at 2.10–2.11 Å |
| Ti2 | 2 | 4 H at 1.87–1.90 Å; 3 N at 2.12–2.13 Å |
| Ti3 | 2 | 6 N at 2.09–2.11 Å |
| Ti4 | 2 | 4 H at 1.87–1.90 Å; 3 N at 2.12–2.13 Å |
| Ti5 | 2 | 6 N at 2.10–2.11 Å |
| Ti6 | 2 | 4 H at 1.87–1.90 Å; 3 N at 2.12–2.13 Å |

The main run is in r²SCAN, on a 9×9×2 mesh of k-points. Its settings, its last cycles and its gradients are:

```
ENCUT = 600
LASPH = True
EDIFF = 1.2e-05
ISMEAR = 0
SIGMA = 0.1
METAGGA = R2SCAN
LEFG = True

       N       E                     dE             d eps       ncg     rms          rms(c)
DAV:   9    -0.649107953519E+03   -0.38599E-04   -0.75980E-04 35728   0.221E-01    0.882E-02
DAV:  10    -0.649107964809E+03   -0.11291E-04   -0.23983E-04 34400   0.113E-01    0.250E-02
DAV:  11    -0.649107957355E+03    0.74545E-05   -0.87746E-05 25696   0.755E-02
   1 F= -.64910796E+03 E0= -.64909557E+03  d E =-.247846E-01

Electric field gradients (V/A^2)
---------------------------------------------------------------------
 ion       V_xx      V_yy      V_zz      V_xy      V_xz      V_yz
---------------------------------------------------------------------
   1       1.268     2.264    -3.533     0.003    -0.003     0.094
   2       0.796     0.800    -1.596     0.009     0.001     0.002
   3      -1.427    -2.637     4.064     0.005     0.002    -0.285
   4       1.232     2.154    -3.386     0.001     0.000     1.096
   5       1.268     2.264    -3.533    -0.003    -0.003    -0.094
   6       0.783     0.808    -1.591    -0.003    -0.000     0.002
   7      -1.427    -2.637     4.064    -0.005     0.002     0.285
   8       1.232     2.154    -3.386    -0.001     0.000    -1.096
   9       2.028     1.542    -3.570     0.428    -0.084    -0.049
  10       0.783     0.808    -1.591     0.003    -0.000    -0.002
  11      -2.336    -1.722     4.058     0.530    -0.249     0.148
  12       1.916     1.476    -3.392     0.402    -0.950    -0.548
  13       2.028     1.542    -3.570    -0.428    -0.084     0.049
  14      -0.466    -0.470     0.937     0.009    -0.005    -0.003
  15      -2.336    -1.722     4.058    -0.530    -0.249    -0.148
  16       1.916     1.476    -3.392    -0.402    -0.950     0.548
  17       2.008     1.533    -3.542    -0.429     0.079    -0.047
  18      -0.466    -0.470     0.937    -0.009    -0.005     0.003
  19      -2.348    -1.713     4.061    -0.539     0.248     0.145
  20       1.919     1.461    -3.379    -0.401     0.949    -0.549
  21       2.008     1.533    -3.542     0.429     0.079     0.047
  22       0.796     0.800    -1.596    -0.009     0.001    -0.002
  23      -2.348    -1.713     4.061     0.539     0.248    -0.145
  24       1.919     1.461    -3.379     0.401     0.949     0.549
  25       1.733     1.872    -3.605     0.125     1.266    -0.715
  26       2.632     3.255    -5.888     0.012    -0.001     0.171
  27       1.480     2.095    -3.574     0.263    -1.779     1.613
  28       3.078     2.794    -5.872     0.254     0.157     0.084
  29       1.480     2.095    -3.574    -0.263    -1.779    -1.613
  30       3.078     2.794    -5.872    -0.254     0.157    -0.084
  31       2.196     1.381    -3.577    -0.101     0.500    -2.373
  32       2.651     2.371    -5.022    -0.255    -0.145     0.095
  33       2.196     1.381    -3.577     0.101     0.500     2.373
  34       2.651     2.371    -5.022     0.255    -0.145    -0.095
  35       1.733     1.872    -3.605    -0.125     1.266     0.715
  36       2.632     3.255    -5.888    -0.012    -0.001    -0.171
  37      -4.650    -4.519     9.169     0.016     0.023    -0.014
  38      -6.423    -1.406     7.830     0.012     0.013    -2.999
  39      -4.672    -4.490     9.162    -0.008    -0.000     0.012
  40      -6.423    -1.406     7.830    -0.012     0.013     2.999
  41      -4.672    -4.490     9.162     0.008    -0.000    -0.012
  42      -2.706    -5.103     7.808     2.114     2.584     1.487
  43      -7.934    -7.839    15.774     0.021     0.029    -0.000
  44      -2.706    -5.103     7.808    -2.114     2.584    -1.487
  45      -7.934    -7.839    15.774    -0.021     0.029     0.000
  46      -2.708    -5.094     7.802    -2.126    -2.581     1.483
  47      -4.650    -4.519     9.169    -0.016     0.023     0.014
  48      -2.708    -5.094     7.802     2.126    -2.581    -1.483
  49       2.264     0.566    -2.831     0.012     0.039    -0.242
  50      -0.487    -7.200     7.687     0.316    -0.418    -4.614
  51       2.264     0.566    -2.831    -0.012     0.039     0.242
  52      -0.487    -7.200     7.687    -0.316    -0.418     4.614
  53       0.995     1.753    -2.747     0.694    -0.158     0.071
  54      -5.313    -2.387     7.699     3.067    -4.186     2.009
  55       0.995     1.753    -2.747    -0.694    -0.158    -0.071
  56      -5.313    -2.387     7.699    -3.067    -4.186    -2.009
  57       1.001     1.843    -2.844    -0.724     0.194     0.098
  58      -5.804    -1.885     7.689    -3.426     4.615     2.640
  59       1.001     1.843    -2.844     0.724     0.194    -0.098
  60      -5.804    -1.885     7.689     3.426     4.615    -2.640
```

For an error bar it is repeated in LAK, on a 9×9×2 mesh of k-points. Its settings, its last cycles and its gradients are:

```
ENCUT = 600
LASPH = True
EDIFF = 1.2e-05
ISMEAR = 0
SIGMA = 0.1
METAGGA = LAK
LEFG = True

       N       E                     dE             d eps       ncg     rms          rms(c)
DAV:  12    -0.457059844324E+03   -0.19616E-03   -0.27165E-05 20480   0.650E-02    0.277E-02
DAV:  13    -0.457059759264E+03    0.85061E-04   -0.12964E-05 20400   0.353E-02    0.125E-02
DAV:  14    -0.457059761848E+03   -0.25841E-05   -0.84611E-06 20376   0.314E-02
   1 F= -.45705976E+03 E0= -.45704782E+03  d E =-.238861E-01

Electric field gradients (V/A^2)
---------------------------------------------------------------------
 ion       V_xx      V_yy      V_zz      V_xy      V_xz      V_yz
---------------------------------------------------------------------
   1       1.262     2.385    -3.647     0.003    -0.003     0.150
   2       0.770     0.772    -1.542     0.009    -0.003     0.003
   3      -1.587    -2.799     4.386     0.005     0.002    -0.316
   4       1.211     2.153    -3.363     0.000    -0.002     1.076
   5       1.262     2.385    -3.647    -0.003    -0.003    -0.150
   6       0.756     0.780    -1.536    -0.003    -0.004     0.002
   7      -1.587    -2.799     4.386    -0.005     0.002     0.316
   8       1.211     2.153    -3.363    -0.000    -0.002    -1.076
   9       2.119     1.567    -3.686     0.484    -0.132    -0.078
  10       0.756     0.780    -1.536     0.003    -0.004    -0.002
  11      -2.503    -1.874     4.377     0.532    -0.275     0.160
  12       1.919     1.453    -3.372     0.417    -0.937    -0.539
  13       2.119     1.567    -3.686    -0.484    -0.132     0.078
  14      -0.477    -0.483     0.960     0.009    -0.007    -0.004
  15      -2.503    -1.874     4.377    -0.532    -0.275    -0.160
  16       1.919     1.453    -3.372    -0.417    -0.937     0.539
  17       2.098     1.559    -3.657    -0.484     0.128    -0.075
  18      -0.477    -0.483     0.960    -0.009    -0.007     0.004
  19      -2.515    -1.865     4.381    -0.542     0.274     0.158
  20       1.921     1.437    -3.358    -0.414     0.931    -0.540
  21       2.098     1.559    -3.657     0.484     0.128     0.075
  22       0.770     0.772    -1.542    -0.009    -0.003    -0.003
  23      -2.515    -1.865     4.381     0.542     0.274    -0.158
  24       1.921     1.437    -3.358     0.414     0.931     0.540
  25       1.284     1.457    -2.741     0.129     1.212    -0.686
  26       2.846     3.474    -6.320     0.016    -0.002     0.153
  27       1.096     1.616    -2.712     0.257    -1.682     1.500
  28       3.280     3.024    -6.303     0.246     0.142     0.080
  29       1.096     1.616    -2.712    -0.257    -1.682    -1.500
  30       3.280     3.024    -6.303    -0.246     0.142    -0.080
  31       1.735     0.977    -2.712    -0.097     0.453    -2.235
  32       2.718     2.467    -5.184    -0.244    -0.128     0.087
  33       1.735     0.977    -2.712     0.097     0.453     2.235
  34       2.718     2.467    -5.184     0.244    -0.128    -0.087
  35       1.284     1.457    -2.741    -0.129     1.212     0.686
  36       2.846     3.474    -6.320    -0.016    -0.002    -0.153
  37      -4.922    -4.724     9.645     0.009     0.019    -0.008
  38      -6.660    -1.323     7.982    -0.003    -0.033    -3.085
  39      -4.947    -4.692     9.640     0.003    -0.005     0.004
  40      -6.660    -1.323     7.982     0.003    -0.033     3.085
  41      -4.947    -4.692     9.640    -0.003    -0.005    -0.004
  42      -2.675    -5.292     7.967     2.253     2.693     1.487
  43      -8.465    -8.313    16.779    -0.012     0.015     0.004
  44      -2.675    -5.292     7.967    -2.253     2.693    -1.487
  45      -8.465    -8.313    16.779     0.012     0.015    -0.004
  46      -2.681    -5.266     7.947    -2.249    -2.611     1.544
  47      -4.922    -4.724     9.645    -0.009     0.019     0.008
  48      -2.681    -5.266     7.947     2.249    -2.611    -1.544
  49       1.651    -0.246    -1.405     0.009     0.043    -0.281
  50      -1.111    -7.669     8.780     0.310    -0.414    -4.784
  51       1.651    -0.246    -1.405    -0.009     0.043     0.281
  52      -1.111    -7.669     8.780    -0.310    -0.414     4.784
  53       0.295     1.086    -1.381     0.758    -0.191     0.091
  54      -5.782    -3.010     8.792     2.965    -4.324     2.092
  55       0.295     1.086    -1.381    -0.758    -0.191    -0.091
  56      -5.782    -3.010     8.792    -2.965    -4.324    -2.092
  57       0.277     1.151    -1.428    -0.790     0.231     0.119
  58      -6.250    -2.532     8.782    -3.318     4.742     2.712
  59       0.277     1.151    -1.428     0.790     0.231    -0.119
  60      -6.250    -2.532     8.782     3.318     4.742    -2.712
```

At Mg5, atom 43 of the table, the tensor's principal values are -7.83, -7.94 and 15.77 V/Å². As 1 V/Å² is 10²⁰ V/m², Vzz = 1.577×10²¹ V/m², and η = |-0.783 − (-0.794)|/1.577 = 0.01. Its coupling is C_Q = eQVzz/h = 0.02418 × (199) × (1.577) = 7.590 MHz.

| Site | Atoms | Vzz (10²¹ V/m²) | η |
| --- | --- | --- | --- |
| H1 | 2 | -0.353 ± 0.012 | 0.28 ± 0.03 |
| H2 | 2 | -0.160 ± 0.005 | 0.01 ± <0.01 |
| H3 | 2 | +0.408 ± 0.032 | 0.30 ± 0.02 |
| H4 | 2 | -0.359 ± 0.003 | 0.31 ± 0.01 |
| H5 | 2 | -0.159 ± 0.005 | 0.02 ± <0.01 |
| H6 | 2 | -0.357 ± 0.012 | 0.28 ± 0.03 |
| H7 | 2 | +0.407 ± 0.032 | 0.30 ± 0.02 |
| H8 | 2 | -0.360 ± 0.003 | 0.31 ± 0.01 |
| H9 | 2 | +0.094 ± 0.002 | 0.02 ± <0.01 |
| H10 | 2 | -0.354 ± 0.012 | 0.28 ± 0.03 |
| H11 | 2 | +0.407 ± 0.032 | 0.31 ± 0.02 |
| H12 | 2 | -0.359 ± 0.003 | 0.32 ± 0.01 |
| N1 | 2 | -0.398 ± 0.080 | 0.02 ± 0.02 |
| N2 | 2 | -0.589 ± 0.043 | 0.11 ± 0.01 |
| N3 | 2 | -0.453 ± 0.077 | 0.14 ± 0.03 |
| N4 | 2 | -0.588 ± 0.043 | 0.10 ± 0.01 |
| N5 | 2 | -0.456 ± 0.077 | 0.13 ± 0.04 |
| N6 | 2 | -0.503 ± 0.016 | 0.12 ± 0.01 |
| Mg1 | 2 | +0.917 ± 0.048 | 0.01 ± 0.01 |
| Mg2 | 2 | +0.872 ± 0.019 | 0.47 ± 0.02 |
| Mg3 | 2 | +0.916 ± 0.048 | 0.02 ± 0.01 |
| Mg4 | 2 | +0.868 ± 0.021 | 0.46 ± 0.02 |
| Mg5 | 2 | +1.577 ± 0.100 | 0.01 ± <0.01 |
| Mg6 | 2 | +0.868 ± 0.017 | 0.46 ± 0.02 |
| Ti1 | 2 | -0.285 ± 0.120 | 0.59 ± 0.19 |
| Ti2 | 2 | +0.903 ± 0.106 | 0.89 ± 0.11 |
| Ti3 | 2 | -0.276 ± 0.121 | 0.57 ± 0.26 |
| Ti4 | 2 | +0.904 ± 0.107 | 0.89 ± 0.12 |
| Ti5 | 2 | -0.286 ± 0.124 | 0.58 ± 0.25 |
| Ti6 | 2 | -0.944 ± 0.095 | 0.98 ± 0.09 |

| Site | Nucleus | C_Q (MHz) | Lines with no applied or hyperfine field (MHz) |
| --- | --- | --- | --- |
| H1 | ²H | -0.024 ± 0.001 | 0.017, 0.020 |
| H2 | ²H | -0.011 ± <0.001 | 0.008, 0.008 |
| H3 | ²H | +0.028 ± 0.002 | 0.019, 0.023 |
| H4 | ²H | -0.025 ± <0.001 | 0.017, 0.021 |
| H5 | ²H | -0.011 ± <0.001 | 0.008, 0.008 |
| H6 | ²H | -0.025 ± 0.001 | 0.017, 0.020 |
| H7 | ²H | +0.028 ± 0.002 | 0.019, 0.023 |
| H8 | ²H | -0.025 ± <0.001 | 0.017, 0.021 |
| H9 | ²H | +0.006 ± <0.001 | 0.005, 0.005 |
| H10 | ²H | -0.024 ± 0.001 | 0.017, 0.020 |
| H11 | ²H | +0.028 ± 0.002 | 0.019, 0.023 |
| H12 | ²H | -0.025 ± <0.001 | 0.017, 0.021 |
| N1 | ¹⁴N | -0.197 ± 0.039 | 0.146, 0.149 |
| N2 | ¹⁴N | -0.291 ± 0.021 | 0.211, 0.226 |
| N3 | ¹⁴N | -0.224 ± 0.038 | 0.160, 0.176 |
| N4 | ¹⁴N | -0.290 ± 0.021 | 0.211, 0.225 |
| N5 | ¹⁴N | -0.225 ± 0.038 | 0.162, 0.176 |
| N6 | ¹⁴N | -0.248 ± 0.008 | 0.179, 0.194 |
| Mg1 | ²⁵Mg | +4.41 ± 0.23 | 0.66, 1.32 |
| Mg2 | ²⁵Mg | +4.20 ± 0.09 | 0.77, 1.21 |
| Mg3 | ²⁵Mg | +4.41 ± 0.23 | 0.66, 1.32 |
| Mg4 | ²⁵Mg | +4.18 ± 0.10 | 0.76, 1.21 |
| Mg5 | ²⁵Mg | +7.59 ± 0.48 | 1.14, 2.28 |
| Mg6 | ²⁵Mg | +4.17 ± 0.08 | 0.76, 1.21 |
| Ti1 | ⁴⁹Ti | -1.70 ± 0.71 | 0.22, 0.22, 0.35 |
| Ti2 | ⁴⁹Ti | +5.39 ± 0.64 | 0.94, 0.71, 1.06 |
| Ti3 | ⁴⁹Ti | -1.65 ± 0.72 | 0.21, 0.22, 0.34 |
| Ti4 | ⁴⁹Ti | +5.40 ± 0.64 | 0.95, 0.71, 1.06 |
| Ti5 | ⁴⁹Ti | -1.71 ± 0.74 | 0.22, 0.22, 0.35 |
| Ti6 | ⁴⁹Ti | -5.64 ± 0.57 | 1.06, 0.76, 1.08 |

## MgH2, a competing phase

Within 0.02 Å its space group is P42/mnm, and its cell of 6 atoms has these vectors in Å, which fix x, y and z: a₁ = (0.0000, 0.0000, 2.9901); a₂ = (4.4659, 0.0000, 0.0000); a₃ = (0.0000, 4.4659, 0.0000). Each atom's number in VASP's tables for this cell (a supercell has its own), its site and its fractional coordinates are:

```
  1 H1    0.00000 0.69540 0.69540
  2 H1    0.50000 0.80460 0.19540
  3 H1    0.00000 0.30460 0.30460
  4 H1    0.50000 0.19540 0.80460
  5 Mg1   0.50000 0.50000 0.50000
  6 Mg1   0.00000 0.00000 0.00000
```

| Site | Atoms in the cell | Neighbours (within 1.2 times either atom's nearest, as they are or scaled by covalent radii, with no atom but hydrogen between; a cation among anions lists only those) |
| --- | --- | --- |
| H1 | 4 | 3 Mg at 1.92–1.94 Å |
| Mg1 | 2 | 6 H at 1.92–1.94 Å |

The main run is in r²SCAN, on a 8×5×5 mesh of k-points. Its settings, its last cycles and its gradients are:

```
ENCUT = 600
LASPH = True
EDIFF = 1.2e-06
ISMEAR = 0
SIGMA = 0.03
METAGGA = R2SCAN
LEFG = True

       N       E                     dE             d eps       ncg     rms          rms(c)
DAV:   4    -0.520771171881E+02    0.78707E-03   -0.14421E-03  2560   0.992E-01    0.873E-02
DAV:   5    -0.520770337656E+02    0.83423E-04   -0.40897E-05  2704   0.120E-01    0.355E-02
DAV:   6    -0.520770338110E+02   -0.45406E-07   -0.43316E-06  3008   0.141E-02
   1 F= -.52077034E+02 E0= -.52077034E+02  d E =-.656327E-71

Electric field gradients (V/A^2)
---------------------------------------------------------------------
 ion       V_xx      V_yy      V_zz      V_xy      V_xz      V_yz
---------------------------------------------------------------------
   1      -0.554    -0.554     1.109     4.938     0.000    -0.000
   2      -0.554    -0.554     1.109    -4.938     0.000     0.000
   3      -0.554    -0.554     1.109     4.938    -0.000    -0.000
   4      -0.554    -0.554     1.109    -4.938     0.000     0.000
   5       3.608     3.608    -7.215     4.022    -0.000    -0.000
   6       3.608     3.608    -7.215    -4.022     0.000    -0.000
```

For an error bar it is repeated in LAK, on a 8×5×5 mesh of k-points. Its settings, its last cycles and its gradients are:

```
ENCUT = 600
LASPH = True
EDIFF = 1.2e-06
ISMEAR = 0
SIGMA = 0.03
METAGGA = LAK
LEFG = True

       N       E                     dE             d eps       ncg     rms          rms(c)
DAV:   7    -0.456922989743E+02    0.12926E-04   -0.12185E-06  2480   0.158E-02    0.405E-03
DAV:   8    -0.456922915072E+02    0.74671E-05   -0.56448E-08  1888   0.353E-03    0.110E-03
DAV:   9    -0.456922920155E+02   -0.50830E-06   -0.12582E-08  1536   0.155E-03
   1 F= -.45692292E+02 E0= -.45692292E+02  d E =-.253328E-66

Electric field gradients (V/A^2)
---------------------------------------------------------------------
 ion       V_xx      V_yy      V_zz      V_xy      V_xz      V_yz
---------------------------------------------------------------------
   1      -0.546    -0.546     1.092     4.900    -0.000    -0.000
   2      -0.546    -0.546     1.092    -4.900     0.000     0.000
   3      -0.546    -0.546     1.092     4.900     0.000    -0.000
   4      -0.546    -0.546     1.092    -4.900     0.000     0.000
   5       4.042     4.042    -8.085     4.405     0.000     0.000
   6       4.042     4.042    -8.085    -4.405    -0.000     0.000
```

At Mg1, atom 5 of the table, the tensor's principal values are -0.41, -7.21 and 7.63 V/Å². As 1 V/Å² is 10²⁰ V/m², Vzz = 0.763×10²¹ V/m², and η = |-0.041 − (-0.722)|/0.763 = 0.89. Its coupling is C_Q = eQVzz/h = 0.02418 × (199) × (0.763) = 3.671 MHz.

| Site | Atoms | Vzz (10²¹ V/m²) | η |
| --- | --- | --- | --- |
| H1 | 4 | -0.549 ± 0.005 | 0.60 ± <0.01 |
| Mg1 | 2 | +0.763 ± 0.082 | 0.89 ± 0.02 |

| Site | Nucleus | C_Q (MHz) | Lines with no applied or hyperfine field (MHz) |
| --- | --- | --- | --- |
| H1 | ²H | -0.038 ± <0.001 | 0.023, 0.034 |
| Mg1 | ²⁵Mg | +3.67 ± 0.39 | 0.90, 0.99 |

## TiN, a competing phase

Within 0.02 Å its space group is Fm-3m, and its cell of 2 atoms has these vectors in Å, which fix x, y and z: a₁ = (0.0000, 2.1122, 2.1122); a₂ = (2.1122, 0.0000, 2.1122); a₃ = (2.1122, 2.1122, 0.0000). Each atom's number in VASP's tables for this cell (a supercell has its own), its site and its fractional coordinates are:

```
  1 N1    0.50000 0.50000 0.50000
  2 Ti1   0.00000 0.00000 0.00000
```

| Site | Atoms in the cell | Neighbours (within 1.2 times either atom's nearest, as they are or scaled by covalent radii, with no atom but hydrogen between; a cation among anions lists only those) |
| --- | --- | --- |
| N1 | 1 | 6 Ti at 2.11 Å |
| Ti1 | 1 | 6 N at 2.11 Å |

The main run is in r²SCAN, on a 17×17×17 mesh of k-points. Its settings, its last cycles and its gradients are:

```
ENCUT = 600
LASPH = True
EDIFF = 4e-07
ISMEAR = 0
SIGMA = 0.1
METAGGA = R2SCAN
LEFG = True

       N       E                     dE             d eps       ncg     rms          rms(c)
DAV:   6    -0.282810098459E+02   -0.41800E-05   -0.10830E-05  8032   0.497E-02    0.241E-03
DAV:   7    -0.282810094169E+02    0.42893E-06   -0.11579E-06  6768   0.262E-02    0.217E-03
DAV:   8    -0.282810096271E+02   -0.21010E-06   -0.33166E-07  4376   0.186E-02
   1 F= -.28281010E+02 E0= -.28279097E+02  d E =-.382433E-02

Electric field gradients (V/A^2)
---------------------------------------------------------------------
 ion       V_xx      V_yy      V_zz      V_xy      V_xz      V_yz
---------------------------------------------------------------------
   1       0.000     0.000    -0.000     0.001     0.001     0.001
   2      -0.000    -0.000     0.000    -0.004    -0.004    -0.004
```

For an error bar it is repeated in LAK, on a 17×17×17 mesh of k-points. Its settings, its last cycles and its gradients are:

```
ENCUT = 600
LASPH = True
EDIFF = 4e-07
ISMEAR = 0
SIGMA = 0.1
METAGGA = LAK
LEFG = True

       N       E                     dE             d eps       ncg     rms          rms(c)
DAV:   5    -0.154981620586E+02   -0.14107E-03   -0.95951E-05  7648   0.116E-01    0.244E-02
DAV:   6    -0.154982028768E+02   -0.40818E-04   -0.34571E-05  8488   0.124E-01    0.447E-03
DAV:   7    -0.154982032012E+02   -0.32444E-06   -0.36565E-06  8408   0.335E-02
   1 F= -.15498203E+02 E0= -.15496306E+02  d E =-.379440E-02

Electric field gradients (V/A^2)
---------------------------------------------------------------------
 ion       V_xx      V_yy      V_zz      V_xy      V_xz      V_yz
---------------------------------------------------------------------
   1       0.000     0.000    -0.000     0.001     0.001     0.001
   2      -0.000    -0.000     0.000    -0.005    -0.005    -0.005
```

Every gradient is under 0.005×10²¹ V/m², which is the numerical noise.

| Site | Atoms | Vzz (10²¹ V/m²) | η |
| --- | --- | --- | --- |
| N1 | 1 | +0.000 ± <0.001 | none |
| Ti1 | 1 | -0.001 ± <0.001 | none |

## Pictures

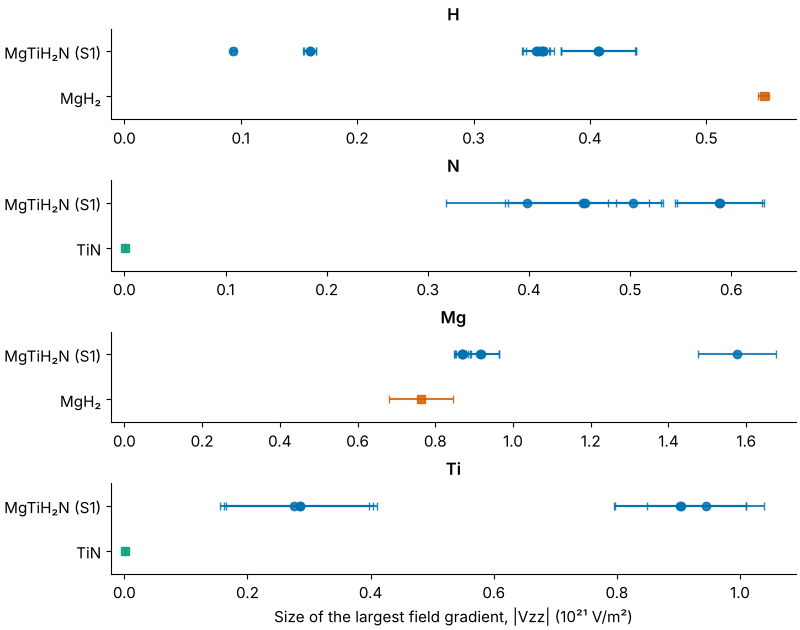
The size of the largest principal field gradient, |Vzz|, at each site of MgTiH2N (S1), as circles, and of its competing phases, as squares, in VASP's r²SCAN. A bar is the change to LAK. Each element has its own scale.

## Wall times

Each is the whole time from the start to the converged result. Like runs can differ several times over from one machine to another.

```
VASP, r²SCAN, field gradients, MgTiH2N (S1), 60 atoms, 600 eV, 9×9×2 k-points: 85.9 min on 16 virtual CPU cores (Intel(R) Xeon(R) Processor)
VASP, LAK, field gradients, MgTiH2N (S1), 60 atoms, 600 eV, 9×9×2 k-points: 113.8 min on 16 virtual CPU cores (Intel(R) Xeon(R) Processor @ 2.80GHz)
VASP, r²SCAN, field gradients, MgH2, 6 atoms, 600 eV, 8×5×5 k-points: 0.35 min on 16 virtual CPU cores (AMD EPYC)
VASP, LAK, field gradients, MgH2, 6 atoms, 600 eV, 8×5×5 k-points: 0.78 min on 16 virtual CPU cores (Intel(R) Xeon(R) Processor)
VASP, r²SCAN, field gradients, TiN, 2 atoms, 600 eV, 17×17×17 k-points: 0.32 min on 16 virtual CPU cores (AMD EPYC)
VASP, LAK, field gradients, TiN, 2 atoms, 600 eV, 17×17×17 k-points: 0.33 min on 16 virtual CPU cores (Intel(R) Xeon(R) Processor)
```
